# The orderings of SrMnAg2I8 on framework F2

The nominal charges in SrMnAg2I8 are Sr +2, Mn +4, Ag +1 and I -1. This lists ways in which its elements can be arranged on one framework, each relaxed, atoms and cell together. These energies come from a learned interatomic potential, not from DFT, and are for static structures at zero pressure.

Framework F2 was taken from state S8. In its cell of 48 atoms, Mn and Ag share sites, which gives 495 arrangements. With the shared sites taken as alike it has space group P1, and 2 symmetry operations map the cell on itself. Symmetry leaves 255 distinct ones, and all were relaxed. In 192 the atoms left the framework as they relaxed.

The mean cell, in Å and degrees: a 8.921, b 11.944, c 17.596, α 82.4, β 89.8, γ 111.7
Its other atoms, in fractional coordinates:
Sr 0.726 0.762 0.747
Sr 0.470 0.729 0.069
Sr 0.226 0.764 0.746
Sr 0.970 0.730 0.066
I 0.614 0.515 0.057
I 0.402 0.611 0.870
I 0.265 0.254 0.422
I 0.783 0.872 0.935
I 0.403 0.616 0.652
I 0.795 0.914 0.561
I 0.164 0.286 0.570
I 0.593 0.991 0.749
I 0.647 0.607 0.451
I 0.543 0.917 0.362
I 0.422 0.216 0.273
I 0.477 0.290 0.768
I 0.391 0.580 0.258
I 0.792 0.873 0.157
I 0.123 0.208 0.968
I 0.243 0.203 0.133
I 0.114 0.516 0.056
I 0.907 0.617 0.870
I 0.779 0.254 0.415
I 0.286 0.875 0.934
I 0.903 0.619 0.651
I 0.298 0.908 0.562
I 0.675 0.285 0.569
I 0.087 0.993 0.744
I 0.160 0.606 0.450
I 0.048 0.916 0.362
I 0.915 0.211 0.273
I 0.982 0.293 0.763
I 0.896 0.582 0.260
I 0.291 0.874 0.157
I 0.630 0.210 0.966
I 0.735 0.203 0.122
The shared sites:
1 0.477 0.751 0.498
2 0.733 0.784 0.314
3 0.278 0.389 0.828
4 0.260 0.092 0.878
5 0.345 0.127 0.615
6 0.588 0.461 0.215
7 0.971 0.739 0.494
8 0.230 0.783 0.314
9 0.787 0.410 0.808
10 0.783 0.099 0.881
11 0.831 0.121 0.618
12 0.081 0.452 0.213

Each line gives the elements on the shared sites in that order, the space group before relaxing if it isn't P1, the number of arrangements that symmetry makes the same as this one, the relaxed volume in Å³/atom, and the energy in meV per atom above the lowest state of SrMnAg2I8 that the search found. These are the 100 lowest of the 255, in no order.

Ag Ag Ag Ag Ag Ag Mn Mn Mn Mn Ag Ag, ×2, 36.26, +20.5, left the framework
Mn Ag Mn Ag Ag Ag Ag Mn Ag Mn Ag Ag, ×2, 36.33, +19.0, left the framework
Mn Mn Ag Ag Ag Mn Ag Ag Mn Ag Ag Ag, ×2, 36.04, +16.8
Ag Mn Ag Ag Mn Ag Ag Mn Ag Ag Ag Mn, ×2, 36.11, +18.4, left the framework
Mn Mn Ag Ag Mn Ag Mn Ag Ag Ag Ag Ag, ×2, 35.82, +9.4
Mn Ag Ag Mn Ag Mn Ag Ag Ag Ag Ag Mn, ×2, 36.26, +22.2, left the framework
Ag Ag Ag Mn Ag Ag Mn Mn Mn Ag Ag Ag, ×2, 36.17, +19.6, left the framework
Ag Ag Ag Ag Ag Ag Mn Mn Mn Ag Mn Ag, ×2, 36.13, +20.5, left the framework
Ag Ag Mn Ag Ag Ag Mn Ag Ag Mn Ag Mn, ×2, 36.65, +20.5, left the framework
Mn Ag Ag Ag Ag Ag Ag Mn Mn Ag Ag Mn, ×2, 35.99, +16.9
Mn Ag Ag Ag Mn Ag Ag Mn Ag Mn Ag Ag, ×2, 36.07, +22.2, left the framework
Ag Mn Ag Mn Ag Ag Mn Ag Ag Ag Ag Mn, ×2, 36.28, +15.4, left the framework
Ag Mn Ag Ag Ag Ag Mn Ag Ag Mn Ag Mn, ×2, 36.20, +15.9, left the framework
Mn Mn Ag Ag Ag Ag Ag Mn Ag Ag Mn Ag, ×2, 35.65, +9.4
Ag Mn Ag Ag Mn Ag Mn Ag Mn Ag Ag Ag, ×2, 36.10, +20.5, left the framework
Mn Mn Mn Ag Ag Ag Mn Ag Ag Ag Ag Ag, ×2, 35.55, +11.5
Ag Mn Ag Ag Mn Ag Ag Ag Ag Mn Ag Mn, ×2, 36.49, +20.4, left the framework
Mn Ag Ag Ag Ag Mn Ag Mn Ag Ag Ag Mn, ×2, 36.40, +13.5, left the framework
Ag Ag Ag Ag Mn Ag Mn Ag Ag Mn Ag Mn, ×2, 36.56, +22.4, left the framework
Mn Mn Ag Mn Ag Ag Ag Mn Ag Ag Ag Ag, ×2, 35.79, +9.6, left the framework
Mn Ag Ag Ag Mn Ag Ag Mn Ag Ag Mn Ag, ×2, 35.78, +21.4
Ag Ag Mn Mn Ag Ag Mn Mn Ag Ag Ag Ag, ×2, 36.27, +18.0, left the framework
Ag Mn Mn Mn Ag Ag Ag Mn Ag Ag Ag Ag, ×2, 36.21, +18.0, left the framework
Ag Mn Ag Mn Ag Mn Ag Ag Ag Ag Ag Mn, ×2, 36.46, +21.7, left the framework
Mn Ag Mn Ag Ag Ag Ag Ag Ag Mn Ag Mn, ×2, 36.78, +21.3, left the framework
Mn Ag Ag Ag Mn Ag Ag Mn Ag Ag Ag Mn, ×2, 35.86, +16.3
Mn Ag Ag Ag Ag Ag Ag Mn Mn Mn Ag Ag, ×2, 36.35, +17.6, left the framework
Mn Ag Ag Ag Ag Ag Mn Mn Ag Ag Ag Mn, ×2, 35.71, +6.0
Ag Mn Ag Ag Ag Mn Ag Ag Ag Mn Ag Mn, ×2, 36.53, +21.8, left the framework
Mn Mn Ag Ag Ag Ag Ag Mn Ag Ag Ag Mn, ×2, 36.00, +10.6
Mn Mn Mn Ag Ag Mn Ag Ag Ag Ag Ag Ag, ×2, 36.00, +21.3
Ag Mn Mn Ag Ag Ag Ag Mn Ag Mn Ag Ag, ×2, 36.18, +17.7, left the framework
Ag Mn Ag Ag Ag Mn Ag Mn Ag Ag Ag Mn, ×1, 36.65, +17.0, left the framework
Mn Mn Ag Ag Ag Ag Ag Ag Ag Mn Ag Mn, ×2, 36.30, +15.4, left the framework
Mn Mn Ag Ag Mn Ag Ag Ag Mn Ag Ag Ag, ×2, 35.91, +19.7
Ag Mn Ag Ag Mn Ag Ag Mn Ag Ag Mn Ag, ×1, 35.88, +19.8
Mn Mn Ag Ag Ag Ag Mn Ag Mn Ag Ag Ag, ×2, 35.72, +11.9
Ag Mn Mn Ag Mn Ag Mn Ag Ag Ag Ag Ag, ×2, 36.10, +19.0, left the framework
Mn Ag Ag Mn Ag Mn Ag Ag Ag Mn Ag Ag, ×2, 36.22, +22.6, left the framework
Mn Ag Ag Ag Ag Ag Mn Ag Ag Mn Ag Mn, ×2, 36.23, +16.2, left the framework
Ag Mn Ag Mn Ag Ag Mn Mn Ag Ag Ag Ag, ×2, 35.83, +9.0, left the framework
Mn Ag Mn Ag Ag Ag Ag Mn Ag Ag Ag Mn, ×2, 36.33, +15.0, left the framework
Mn Mn Ag Mn Ag Ag Ag Ag Ag Ag Ag Mn, ×2, 36.16, +16.5, left the framework
Mn Ag Ag Ag Mn Mn Mn Ag Ag Ag Ag Ag, ×2, 35.97, +16.3
Mn Mn Ag Ag Ag Ag Ag Ag Ag Ag Mn Mn, ×2, 36.01, +16.5
Ag Mn Ag Ag Mn Ag Ag Mn Ag Mn Ag Ag, ×2, 36.06, +22.3, left the framework
Mn Mn Ag Ag Mn Mn Ag Ag Ag Ag Ag Ag, ×2, 35.83, +15.6
Mn Ag Ag Mn Ag Ag Mn Ag Ag Ag Ag Mn, ×2, 36.27, +16.0, left the framework
Ag Mn Ag Ag Ag Ag Ag Mn Mn Ag Ag Mn, ×2, 36.34, +21.8
Mn Ag Ag Ag Mn Mn Ag Mn Ag Ag Ag Ag, ×2, 36.01, +16.4
Mn Ag Mn Ag Ag Ag Mn Ag Ag Ag Ag Mn, ×2, 36.00, +19.0
Mn Ag Ag Ag Ag Ag Ag Mn Ag Ag Mn Mn, ×2, 35.89, +15.7
Ag Mn Ag Ag Ag Ag Mn Ag Mn Ag Ag Mn, ×2, 36.19, +19.5
Mn Ag Ag Mn Ag Ag Ag Mn Ag Ag Ag Mn, ×2, 36.09, +15.2, left the framework
Mn Mn Ag Ag Ag Mn Ag Mn Ag Ag Ag Ag, ×2, 35.93, +10.4
Mn Mn Mn Ag Ag Ag Ag Ag Ag Ag Ag Mn, ×2, 36.46, +16.3, left the framework
Mn Mn Ag Ag Ag Ag Ag Mn Mn Ag Ag Ag, ×2, 35.77, +10.3
Ag Mn Mn Ag Mn Ag Ag Mn Ag Ag Ag Ag, ×2, 36.13, +20.8, left the framework
Mn Ag Ag Ag Ag Ag Ag Mn Ag Mn Ag Mn, ×2, 36.20, +13.5, left the framework
Mn Ag Ag Ag Mn Ag Ag Mn Mn Ag Ag Ag, ×2, 35.91, +20.1, left the framework
Mn Ag Ag Ag Mn Ag Mn Ag Ag Ag Ag Mn, ×2, 36.11, +16.1
Mn Mn Ag Mn Ag Mn Ag Ag Ag Ag Ag Ag, ×2, 36.03, +15.2, left the framework
Ag Mn Ag Mn Ag Ag Ag Mn Ag Mn Ag Ag, ×1, 36.01, +18.5, left the framework
Mn Mn Ag Ag Ag Mn Ag Ag Ag Ag Mn Ag, ×2, 35.92, +15.8
Ag Mn Mn Ag Ag Ag Mn Ag Ag Mn Ag Ag, ×2, 36.22, +18.5, left the framework
Mn Mn Ag Ag Ag Ag Mn Ag Ag Ag Ag Mn, ×2, 35.80, +8.1
Mn Mn Ag Ag Mn Ag Ag Ag Ag Ag Ag Mn, ×2, 35.96, +16.8
Ag Ag Ag Mn Ag Ag Mn Mn Ag Mn Ag Ag, ×2, 36.09, +18.6, left the framework
Mn Mn Ag Ag Ag Mn Ag Ag Ag Mn Ag Ag, ×2, 36.12, +15.2, left the framework
Ag Mn Mn Ag Ag Mn Ag Ag Ag Ag Ag Mn, ×2, 37.01, +21.8, left the framework
Mn Mn Ag Ag Ag Ag Ag Ag Mn Ag Mn Ag, ×2, 36.08, +18.5, left the framework
Mn Ag Ag Mn Ag Ag Ag Ag Ag Mn Ag Mn, ×2, 36.43, +21.7, left the framework
Mn Mn Ag Mn Ag Ag Ag Ag Mn Ag Ag Ag, ×2, 36.19, +18.2, left the framework
Mn Ag Mn Ag Ag Ag Ag Mn Mn Ag Ag Ag, ×2, 36.42, +21.6, left the framework
Ag Mn Ag Ag Ag Ag Mn Mn Mn Ag Ag Ag, ×2, 35.84, +12.2
Mn Mn Ag Ag Mn Ag Ag Ag Ag Ag Mn Ag, ×2, 35.74, +21.5
Ag Mn Ag Ag Mn Ag Ag Mn Mn Ag Ag Ag, ×2, 36.08, +20.8, left the framework
Mn Mn Ag Ag Ag Mn Ag Ag Ag Ag Ag Mn, ×2, 36.38, +13.8, left the framework
Ag Mn Ag Ag Ag Ag Ag Mn Ag Mn Ag Mn, ×2, 36.27, +15.3, left the framework
Mn Ag Mn Ag Mn Ag Ag Mn Ag Ag Ag Ag, ×2, 36.15, +21.7, left the framework
Mn Mn Ag Mn Ag Ag Mn Ag Ag Ag Ag Ag, ×2, 35.97, +10.5, left the framework
Mn Ag Ag Ag Ag Mn Mn Ag Ag Ag Ag Mn, ×1, 36.04, +14.0
Ag Mn Ag Mn Ag Ag Ag Mn Ag Ag Ag Mn, ×2, 36.25, +16.0, left the framework
Mn Ag Ag Ag Ag Ag Mn Ag Mn Ag Ag Mn, ×2, 35.96, +18.4
Mn Mn Ag Ag Ag Ag Ag Ag Mn Ag Ag Mn, ×2, 36.07, +18.0
Ag Mn Ag Ag Mn Mn Ag Mn Ag Ag Ag Ag, ×2, 36.11, +18.1, left the framework
Ag Ag Ag Mn Mn Ag Ag Mn Ag Ag Ag Mn, ×2, 36.47, +20.4, left the framework
Mn Mn Ag Ag Ag Ag Mn Ag Ag Mn Ag Ag, ×2, 35.89, +11.5
Ag Mn Mn Ag Ag Ag Mn Ag Ag Ag Ag Mn, ×2, 36.66, +15.9, left the framework
Mn Mn Ag Ag Ag Ag Mn Mn Ag Ag Ag Ag, ×1, 35.39, +1.7
Mn Mn Mn Ag Ag Ag Ag Ag Ag Ag Mn Ag, ×2, 36.25, +17.7, left the framework
Ag Mn Ag Ag Ag Mn Ag Ag Mn Ag Ag Mn, ×2, 37.00, +22.1, left the framework
Mn Mn Ag Ag Mn Ag Ag Mn Ag Ag Ag Ag, ×2, 35.66, +9.3
Ag Mn Mn Ag Ag Ag Ag Mn Mn Ag Ag Ag, ×1, 36.55, +22.3, left the framework
Ag Mn Ag Ag Mn Mn Ag Ag Ag Mn Ag Ag, ×2, 36.52, +20.2, left the framework
Ag Ag Mn Ag Ag Ag Mn Mn Mn Ag Ag Ag, ×2, 36.50, +21.1, left the framework
Mn Ag Ag Ag Mn Ag Mn Mn Ag Ag Ag Ag, ×2, 35.58, +10.1
Ag Mn Ag Mn Ag Ag Ag Ag Ag Ag Mn Mn, ×2, 36.54, +20.6, left the framework
Ag Mn Ag Ag Mn Ag Mn Ag Ag Ag Ag Mn, ×2, 35.99, +16.9
Mn Ag Ag Mn Ag Ag Ag Mn Ag Mn Ag Ag, ×2, 36.12, +18.6, left the framework

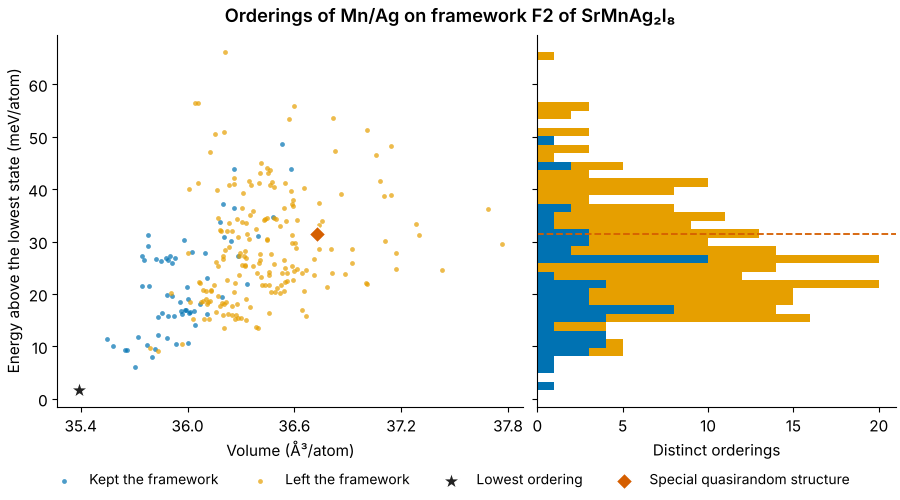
The 255 distinct orderings of Mn/Ag in the 48-atom cell of framework F2 lie from +1.7 to +66.2 meV/atom once relaxed. The special quasirandom structure lies at +31.5. The mean over all arrangements is +27.0. In 192 the atoms left the framework.
